# Raman spectrum: Y2Si3Se3F30, polymorph F2

The nominal charges in Y2Si3Se3F30 are Y +3, Si +4, Se +4 and F -1.

The state of this polymorph that was run is F2-1.

## The Raman tensors

A vibration scatters light if it changes the polarisability. The modes are from r²SCAN+rVV10. Third-order perturbation theory in r²SCAN, in our DFT code, gives how a shift of each atom changes the cell's polarisability. It bounds its own error by the change between its k-meshes and by a sum rule.

It returned these slopes of the polarisability in Å², for a shift of each atom along each axis, and 0.781 Å² as the bound on any one's error. They were then made to sum to zero over the atoms, and averaged over the symmetry.

| Atom | Shift | xx | yy | zz | yz | xz | xy |
| --- | --- | --- | --- | --- | --- | --- | --- |
| F1 | x | -2.2574 | -0.3909 | -1.0173 | 0.6849 | 0.5775 | 0.3205 |
| F1 | y | 2.2796 | 2.1389 | 0.9335 | 0.0830 | 0.0675 | -0.8478 |
| F1 | z | 0.4216 | 0.1868 | 1.4952 | 0.4203 | -1.4133 | 0.7128 |
| F2 | x | -1.1929 | -0.5226 | -0.8109 | 0.0593 | 0.5015 | 0.4669 |
| F2 | y | -0.0433 | -0.1326 | 0.0868 | -0.3528 | -0.0874 | -0.3131 |
| F2 | z | -0.2941 | -0.8396 | -0.5513 | -0.0227 | -0.5887 | 0.0236 |
| F3 | x | 2.0041 | 1.4422 | 0.8623 | 0.6672 | -0.7992 | -1.0799 |
| F3 | y | -1.4219 | -3.4249 | -1.8958 | -1.6111 | 0.9454 | 1.1964 |
| F3 | z | -1.0812 | -1.6194 | -2.2444 | -1.9073 | 1.0876 | 0.5511 |
| F4 | x | 0.5007 | -0.2799 | -0.3111 | -0.0582 | -0.4654 | -0.1518 |
| F4 | y | -0.2415 | 0.2778 | -0.1421 | -0.2388 | -0.0609 | -0.0497 |
| F4 | z | -1.3109 | -0.3904 | -1.3293 | -0.1233 | -0.1849 | 0.0327 |
| F5 | x | 0.5308 | 0.4271 | 0.7158 | -0.1470 | -0.6603 | 0.2128 |
| F5 | y | -0.0071 | -0.3212 | -0.0704 | -0.3314 | -0.0702 | 0.1811 |
| F5 | z | -1.1721 | -1.0999 | -2.3651 | 0.2224 | 0.7120 | -0.3413 |
| F6 | x | -1.5383 | -0.1151 | -0.5264 | -0.4421 | -0.7207 | -0.3063 |
| F6 | y | 0.1293 | 0.7082 | 0.1061 | 0.0282 | -0.0882 | -0.2245 |
| F6 | z | -0.5270 | 0.2745 | 0.0963 | -0.1610 | -0.4860 | -0.1929 |
| F7 | x | -3.9518 | -2.4652 | -1.9738 | 0.0528 | -0.2473 | 1.1935 |
| F7 | y | 1.0470 | 1.6568 | 0.7963 | -0.1160 | -0.0691 | -1.1857 |
| F7 | z | 0.3501 | 0.1688 | 0.2079 | 0.2996 | -0.6862 | -0.1478 |
| F8 | x | 1.5354 | 0.2538 | 0.8994 | 0.4392 | -0.3628 | -0.2470 |
| F8 | y | -0.0991 | 0.3027 | -0.1116 | 0.1370 | 0.1650 | 0.2653 |
| F8 | z | 0.5170 | 0.6562 | 0.6774 | -0.2436 | 0.3924 | 0.1115 |
| F9 | x | -4.1357 | -2.1735 | -2.0965 | 0.2507 | -0.3304 | 0.5124 |
| F9 | y | 0.5519 | 0.7666 | 0.3620 | 0.1257 | 0.1863 | -0.8323 |
| F9 | z | -0.1482 | 0.0017 | -0.3411 | 0.1400 | -0.8464 | 0.1218 |
| F10 | x | -0.6273 | -1.0287 | -1.3061 | -0.6566 | -0.9699 | -0.8625 |
| F10 | y | -0.8086 | -2.5175 | -2.5373 | -1.4576 | -0.5388 | -0.4950 |
| F10 | z | -0.5789 | -2.0981 | -4.5814 | -1.7810 | -0.6834 | -0.4652 |
| F11 | x | 0.8145 | 0.4724 | 0.4443 | 0.2079 | 0.2193 | 0.4674 |
| F11 | y | 0.0297 | 0.3908 | -0.3050 | -0.6009 | -0.2001 | -0.0442 |
| F11 | z | -0.6306 | -2.0524 | -1.6559 | -1.6353 | -0.3899 | -0.5774 |
| F12 | x | -1.6125 | -1.0077 | -0.9327 | -0.1126 | -0.0462 | -0.5918 |
| F12 | y | -0.8697 | -1.6662 | -0.8120 | -0.0542 | 0.0293 | -0.5454 |
| F12 | z | -0.0320 | -0.1164 | 0.0125 | -0.2509 | -0.3614 | -0.0468 |
| F13 | x | -0.2741 | -0.2000 | -0.4893 | 0.2041 | -0.2628 | -0.7612 |
| F13 | y | -0.5618 | -1.9488 | -1.6360 | -0.3422 | -0.1212 | -0.4202 |
| F13 | z | 0.3721 | -0.1535 | -3.0394 | -0.3828 | -0.3890 | -0.1361 |
| F14 | x | -0.1656 | -0.0820 | -0.1221 | 0.1190 | 0.1221 | -0.0738 |
| F14 | y | 0.1654 | -2.4092 | 0.0883 | 0.3775 | 0.1286 | 0.3316 |
| F14 | z | 0.0423 | 0.3447 | 0.0061 | -0.2998 | -0.0812 | -0.1042 |
| F15 | x | 1.2285 | 0.7727 | 1.2164 | -0.0279 | 0.5297 | -0.1045 |
| F15 | y | -0.1679 | -0.5879 | -0.3585 | 0.3127 | -0.0458 | 0.3441 |
| F15 | z | 0.7131 | 0.4307 | 1.7509 | -0.1456 | 0.4989 | -0.1696 |
| F16 | x | -0.2894 | -0.8661 | -1.0566 | 0.6625 | 0.9641 | -0.7686 |
| F16 | y | -0.6035 | -3.0326 | -3.3326 | 2.3385 | 0.1890 | -0.4040 |
| F16 | z | 0.6933 | 2.7041 | 4.9555 | -2.5827 | -0.1867 | 0.3739 |
| F17 | x | -5.4742 | -1.9354 | -1.5648 | -0.1452 | -0.1749 | -1.7438 |
| F17 | y | -1.9462 | -1.7099 | -0.6917 | -0.5339 | -0.0769 | -1.1832 |
| F17 | z | -2.1284 | -0.8832 | -1.4440 | -0.4612 | -0.4112 | -0.7606 |
| F18 | x | -0.5589 | -0.5125 | -0.5858 | 0.4469 | -0.0008 | -0.3918 |
| F18 | y | -0.4944 | 0.3350 | 0.6772 | -0.5044 | 0.3185 | 0.1157 |
| F18 | z | 0.7729 | 0.1267 | 0.5383 | 0.5903 | -0.1775 | -0.0409 |
| F19 | x | -0.5770 | -0.0478 | -0.5113 | 0.1650 | -0.4137 | 0.4371 |
| F19 | y | 1.5435 | 2.2785 | 2.5906 | -1.8882 | -0.5627 | 0.1444 |
| F19 | z | -1.9799 | -2.0114 | -4.7608 | 2.1164 | 0.7415 | -0.0731 |
| F20 | x | 0.4517 | 0.2685 | 0.3445 | 0.2219 | 0.6793 | 0.6006 |
| F20 | y | 0.3673 | 3.4984 | 3.0152 | 2.1578 | 0.1962 | 0.2594 |
| F20 | z | 0.3706 | 2.3847 | 4.4777 | 2.3330 | 0.4218 | 0.1264 |
| F21 | x | 1.7030 | 0.3128 | 0.4406 | 0.1316 | 0.5810 | 0.4908 |
| F21 | y | -0.0959 | -0.6889 | -0.1464 | -0.1234 | 0.0695 | 0.2601 |
| F21 | z | 0.3940 | -0.3131 | -0.1262 | -0.2997 | 0.3145 | 0.1765 |
| F22 | x | 0.3529 | -0.0392 | 0.0984 | -0.0809 | -0.0827 | -0.3641 |
| F22 | y | -0.3622 | -0.9839 | -0.3860 | -0.4150 | -0.0204 | -0.6083 |
| F22 | z | -0.1106 | -0.1324 | 0.7388 | -0.2016 | -0.0095 | -0.1064 |
| F23 | x | 0.2187 | 0.1324 | 0.1252 | 0.0638 | -0.0554 | 0.0483 |
| F23 | y | -0.2107 | 2.9147 | -0.2243 | 0.0141 | -0.0351 | -0.1640 |
| F23 | z | -0.0702 | 0.0390 | 0.1754 | -0.1579 | -0.0022 | 0.0768 |
| F24 | x | -0.2706 | 0.3112 | -0.0979 | 0.1246 | -0.1169 | 0.6756 |
| F24 | y | 0.5848 | 1.4944 | 0.0552 | -0.4592 | 0.1083 | 0.6520 |
| F24 | z | -0.2665 | -0.5795 | -0.4362 | -0.0459 | -0.2738 | 0.0610 |
| F25 | x | -0.4746 | -0.0051 | 1.4915 | -0.9455 | -0.2607 | 0.4690 |
| F25 | y | 0.4824 | -0.4793 | -0.3704 | 0.7461 | -0.3908 | -0.3966 |
| F25 | z | -0.1122 | 0.2121 | -1.0585 | -0.0832 | 0.8617 | -0.2230 |
| F26 | x | -0.3269 | 0.3736 | 0.2639 | 0.0531 | 0.4842 | 0.2884 |
| F26 | y | 0.3646 | -0.0456 | 0.0276 | 0.1902 | -0.0720 | 0.0413 |
| F26 | z | 1.2156 | 0.3997 | 1.2128 | -0.0791 | -0.0147 | -0.2738 |
| F27 | x | -3.2279 | -1.1319 | 0.2543 | -0.0235 | 0.5878 | -2.1173 |
| F27 | y | -2.3402 | -1.9073 | -0.9105 | 0.6704 | -0.4137 | -0.9276 |
| F27 | z | 0.5008 | 0.7375 | 2.4267 | -0.6702 | 0.6278 | -0.1841 |
| F28 | x | 1.0664 | 0.5262 | 0.5775 | -0.2757 | -0.9315 | 0.6991 |
| F28 | y | 0.4667 | 2.8748 | 2.5905 | -1.8711 | -0.1414 | 0.2741 |
| F28 | z | -0.5383 | -1.8948 | -4.4389 | 2.1202 | 0.4319 | 0.0236 |
| F29 | x | -0.1773 | -0.4090 | -0.2511 | 0.2319 | 0.0113 | 0.3506 |
| F29 | y | 0.3673 | 0.8054 | 0.0469 | 0.6561 | -0.0129 | -0.2555 |
| F29 | z | 0.4738 | 2.0196 | 1.7873 | -1.2229 | -0.3800 | 0.1315 |
| F30 | x | -1.0573 | -0.5780 | -0.2140 | -0.1318 | 0.0816 | 0.9442 |
| F30 | y | 1.8752 | 1.7581 | 0.7618 | 0.2767 | -0.1394 | -1.0129 |
| F30 | z | 0.1941 | -0.0508 | 0.0889 | 0.3127 | -0.1713 | -0.1826 |
| Si1 | x | 0.2094 | 0.1220 | 0.0271 | -0.4891 | 0.8191 | 0.5853 |
| Si1 | y | 0.2408 | -1.8331 | 0.3397 | 0.6987 | -0.0947 | 0.2876 |
| Si1 | z | 1.0127 | -1.4315 | -0.8005 | 1.4294 | 0.5002 | -0.2872 |
| Si2 | x | -0.5364 | -0.3242 | -0.3182 | -0.6519 | -1.1408 | -1.0101 |
| Si2 | y | -0.1957 | 0.4426 | -0.2372 | 0.0457 | -0.0918 | -0.4709 |
| Si2 | z | -0.6664 | 1.5944 | 1.0717 | 2.1044 | 0.5477 | 0.9050 |
| Si3 | x | 0.5201 | 0.3678 | -1.0094 | 0.1132 | -0.2178 | 0.1436 |
| Si3 | y | -0.2488 | -0.1884 | 0.5004 | -0.5449 | -0.0035 | 1.1019 |
| Si3 | z | 0.1537 | 0.7130 | 1.4663 | 0.0071 | -0.7557 | 0.4223 |
| Se1 | x | 4.9665 | 3.7028 | 3.2103 | 0.8786 | 1.1438 | -0.9276 |
| Se1 | y | 0.2426 | 0.8130 | 0.6302 | 3.1516 | 1.1135 | 2.4823 |
| Se1 | z | -0.5887 | 3.3440 | 4.2460 | 0.5262 | 1.5872 | 0.0363 |
| Se2 | x | 8.5075 | 1.8681 | 0.7549 | -0.8128 | 0.8863 | 3.0752 |
| Se2 | y | 1.4986 | -0.0949 | -1.6482 | 3.3660 | 0.0271 | 1.1161 |
| Se2 | z | 3.8833 | 2.8459 | 5.9298 | -0.8286 | -1.2743 | 0.6699 |
| Se3 | x | 4.2748 | 3.0162 | 3.6412 | -1.2232 | 0.2458 | -0.7794 |
| Se3 | y | -0.8251 | 1.4690 | 1.9152 | -3.9863 | -0.5466 | 1.5880 |
| Se3 | z | -0.1178 | -3.6987 | -5.0619 | 1.1708 | 1.1868 | -0.4603 |
| Y1 | x | 0.3200 | 0.1037 | 0.7389 | -0.1739 | -0.4842 | -0.4692 |
| Y1 | y | -0.5152 | -1.2674 | -0.9972 | 0.4052 | 0.7177 | 0.1828 |
| Y1 | z | -0.0128 | 0.1603 | 1.8128 | -0.2656 | -0.2248 | -0.0280 |
| Y2 | x | -0.4786 | -0.3586 | -0.9111 | 0.6198 | 0.3099 | 0.7694 |
| Y2 | y | -0.1779 | 0.3138 | 1.2895 | -0.3498 | -0.3786 | -0.4430 |
| Y2 | z | 0.2859 | 0.0207 | -0.9393 | 0.0591 | 0.0804 | 0.2446 |

Summing over the atoms with a mode's eigenvector, over the roots of the masses, gives its Raman tensor, in Å²/√amu. A degenerate mode has one for each partner.

| cm⁻¹ | Symmetry | xx | yy | zz | yz | xz | xy |
| --- | --- | --- | --- | --- | --- | --- | --- |
| 32.4 | A | 0.115 | -0.042 | -0.075 | 0.007 | 0.015 | -0.010 |
| 38.5 | A | 0.066 | -0.024 | -0.039 | -0.017 | 0.092 | -0.007 |
| 42.6 | A | -0.121 | 0.096 | -0.016 | 0.014 | 0.055 | -0.068 |
| 47.2 | A | 0.140 | 0.048 | -0.057 | 0.017 | -0.058 | 0.060 |
| 55.1 | A | 0.036 | 0.136 | -0.078 | 0.030 | 0.067 | 0.054 |
| 58.4 | A | -0.033 | 0.070 | -0.026 | -0.002 | 0.032 | -0.125 |
| 61.7 | A | -0.103 | 0.031 | -0.061 | 0.045 | -0.046 | -0.072 |
| 63.9 | A | -0.108 | 0.046 | 0.015 | -0.004 | -0.029 | 0.047 |
| 67.4 | A | -0.135 | 0.060 | 0.063 | 0.012 | 0.014 | -0.041 |
| 75.0 | A | -0.088 | 0.060 | 0.077 | -0.027 | 0.001 | 0.007 |
| 77.7 | A | -0.065 | -0.030 | -0.150 | 0.054 | 0.095 | -0.090 |
| 79.5 | A | -0.027 | -0.006 | -0.110 | -0.072 | 0.023 | -0.033 |
| 81.9 | A | 0.048 | -0.043 | 0.003 | -0.054 | 0.006 | 0.031 |
| 89.8 | A | 0.008 | -0.052 | 0.137 | -0.023 | -0.003 | -0.056 |
| 101.4 | A | 0.060 | 0.012 | -0.011 | 0.036 | -0.023 | 0.067 |
| 103.5 | A | -0.070 | -0.047 | 0.117 | -0.047 | -0.023 | -0.125 |
| 104.9 | A | -0.160 | 0.066 | 0.231 | 0.069 | 0.058 | -0.091 |
| 108.0 | A | -0.074 | -0.036 | 0.102 | 0.079 | 0.051 | -0.026 |
| 112.7 | A | -0.130 | -0.034 | -0.039 | 0.052 | -0.023 | -0.022 |
| 117.9 | A | -0.062 | 0.114 | 0.050 | -0.037 | -0.047 | 0.065 |
| 118.3 | A | 0.166 | 0.107 | 0.050 | 0.004 | 0.044 | 0.001 |
| 124.6 | A | -0.051 | -0.133 | -0.102 | -0.081 | -0.039 | -0.005 |
| 128.3 | A | -0.079 | 0.101 | 0.149 | -0.029 | 0.064 | -0.095 |
| 130.7 | A | -0.324 | -0.131 | 0.040 | 0.005 | 0.043 | -0.143 |
| 135.1 | A | 0.191 | 0.048 | -0.059 | -0.051 | 0.003 | -0.002 |
| 138.4 | A | 0.058 | -0.074 | -0.079 | -0.050 | -0.006 | 0.074 |
| 141.2 | A | 0.117 | 0.142 | 0.005 | -0.043 | 0.000 | 0.020 |
| 145.8 | A | -0.104 | -0.010 | 0.089 | -0.091 | 0.031 | -0.053 |
| 149.7 | A | -0.088 | -0.085 | -0.040 | 0.024 | 0.090 | -0.069 |
| 157.2 | A | 0.035 | -0.059 | 0.024 | -0.066 | 0.029 | -0.114 |
| 162.0 | A | -0.037 | -0.015 | 0.098 | -0.056 | -0.060 | -0.060 |
| 167.1 | A | 0.109 | 0.056 | -0.113 | -0.056 | 0.051 | 0.101 |
| 169.6 | A | 0.015 | 0.035 | 0.102 | -0.117 | 0.018 | 0.031 |
| 175.9 | A | 0.009 | 0.046 | -0.017 | 0.130 | -0.042 | -0.003 |
| 179.3 | A | -0.049 | 0.043 | -0.070 | 0.066 | 0.024 | -0.066 |
| 193.6 | A | 0.069 | -0.127 | -0.201 | -0.086 | -0.033 | 0.037 |
| 199.0 | A | 0.114 | -0.139 | -0.080 | -0.070 | -0.092 | -0.055 |
| 203.5 | A | 0.017 | -0.108 | -0.109 | 0.063 | 0.092 | -0.027 |
| 208.7 | A | 0.053 | 0.041 | 0.112 | 0.067 | -0.051 | -0.001 |
| 214.3 | A | 0.098 | -0.006 | -0.053 | 0.023 | -0.020 | 0.047 |
| 221.0 | A | 0.177 | 0.130 | -0.094 | 0.016 | -0.155 | 0.148 |
| 226.5 | A | 0.043 | -0.095 | -0.125 | 0.040 | -0.054 | 0.144 |
| 237.5 | A | -0.178 | -0.058 | 0.049 | -0.053 | 0.079 | 0.052 |
| 241.2 | A | -0.202 | -0.188 | -0.139 | 0.031 | 0.107 | 0.010 |
| 253.6 | A | -0.050 | -0.001 | -0.235 | 0.042 | 0.158 | -0.036 |
| 261.5 | A | -0.229 | -0.148 | 0.016 | -0.082 | 0.008 | 0.052 |
| 263.3 | A | -0.105 | 0.083 | 0.134 | 0.033 | 0.038 | 0.110 |
| 269.2 | A | 0.116 | 0.102 | 0.054 | 0.141 | -0.001 | 0.014 |
| 270.0 | A | 0.098 | -0.050 | 0.018 | 0.092 | 0.032 | 0.029 |
| 274.4 | A | 0.073 | 0.045 | 0.180 | -0.122 | 0.030 | 0.111 |
| 280.8 | A | 0.198 | -0.017 | -0.132 | 0.103 | -0.035 | -0.068 |
| 285.9 | A | 0.029 | -0.004 | -0.070 | 0.020 | 0.027 | -0.032 |
| 292.7 | A | 0.042 | -0.031 | 0.008 | -0.066 | -0.134 | 0.076 |
| 297.7 | A | -0.089 | -0.017 | 0.029 | -0.036 | 0.043 | -0.013 |
| 302.1 | A | -0.158 | -0.183 | -0.177 | 0.056 | -0.034 | -0.067 |
| 306.0 | A | 0.338 | 0.063 | -0.316 | 0.034 | -0.078 | -0.006 |
| 318.8 | A | -0.146 | 0.413 | -0.117 | 0.139 | 0.026 | -0.069 |
| 324.8 | A | -0.203 | 0.132 | -0.187 | 0.059 | -0.062 | -0.185 |
| 328.1 | A | 0.069 | 0.172 | -0.265 | -0.142 | 0.115 | -0.031 |
| 329.9 | A | -0.263 | -0.144 | -0.091 | -0.194 | -0.081 | 0.036 |
| 335.9 | A | -0.861 | -0.382 | -0.377 | 0.054 | -0.002 | -0.225 |
| 337.4 | A | -0.025 | -0.008 | -0.194 | 0.069 | -0.002 | -0.005 |
| 343.2 | A | -0.046 | -0.234 | -0.180 | 0.058 | 0.356 | -0.113 |
| 356.5 | A | 0.061 | 0.085 | 0.504 | -0.016 | -0.031 | 0.161 |
| 363.0 | A | -0.155 | -0.197 | 0.056 | 0.118 | -0.126 | -0.325 |
| 367.6 | A | 0.040 | -0.205 | 0.019 | 0.037 | -0.100 | -0.007 |
| 370.5 | A | -0.107 | -0.095 | 0.176 | 0.000 | 0.252 | 0.030 |
| 375.8 | A | 0.187 | 0.210 | -0.054 | -0.192 | 0.047 | -0.289 |
| 381.0 | A | -0.185 | -0.221 | 0.273 | 0.002 | 0.038 | -0.143 |
| 383.6 | A | -0.229 | -0.363 | -0.415 | 0.006 | -0.084 | 0.053 |
| 385.4 | A | -0.010 | -0.218 | -0.298 | 0.156 | -0.147 | 0.232 |
| 387.8 | A | 0.002 | -0.068 | -0.005 | 0.041 | -0.011 | -0.058 |
| 390.4 | A | -0.020 | -0.018 | 0.652 | -0.096 | -0.025 | -0.084 |
| 393.2 | A | 0.168 | 0.366 | 0.225 | 0.033 | 0.131 | 0.250 |
| 401.0 | A | 0.031 | -0.194 | 0.049 | 0.135 | -0.129 | -0.119 |
| 405.9 | A | 0.100 | 0.107 | 0.193 | 0.130 | -0.065 | 0.104 |
| 412.2 | A | -0.072 | 0.201 | -0.004 | -0.022 | 0.075 | -0.110 |
| 426.3 | A | -0.176 | 0.058 | -0.122 | 0.006 | 0.075 | 0.204 |
| 433.4 | A | -0.145 | -0.022 | -0.156 | 0.007 | 0.138 | -0.048 |
| 449.0 | A | -0.039 | 0.048 | -0.062 | 0.041 | 0.249 | -0.069 |
| 470.0 | A | 0.173 | -0.192 | 0.062 | 0.068 | -0.033 | -0.058 |
| 472.5 | A | -0.005 | 0.042 | 0.004 | -0.162 | 0.020 | 0.018 |
| 485.4 | A | 0.089 | -0.277 | 0.028 | 0.119 | 0.031 | 0.016 |
| 490.6 | A | 0.056 | 0.101 | 0.023 | -0.060 | -0.077 | 0.004 |
| 498.4 | A | -0.011 | 0.104 | 0.055 | 0.072 | 0.088 | 0.010 |
| 505.8 | A | 0.293 | -0.404 | 0.007 | -0.013 | 0.108 | 0.007 |
| 507.1 | A | -0.075 | 0.135 | -0.218 | 0.007 | -0.073 | 0.050 |
| 514.6 | A | 0.049 | -0.014 | 0.097 | 0.410 | 0.128 | 0.012 |
| 528.4 | A | -0.216 | -0.088 | -0.236 | 0.105 | -0.025 | 0.005 |
| 558.0 | A | -0.254 | -0.123 | -0.105 | 0.219 | 0.094 | 0.032 |
| 614.6 | A | 0.118 | -0.066 | -0.478 | 0.989 | 0.013 | -0.200 |
| 629.0 | A | 0.205 | -0.282 | -0.149 | 0.022 | 0.403 | 0.470 |
| 655.3 | A | -0.256 | 0.363 | 0.584 | 0.853 | -0.061 | -0.241 |
| 663.6 | A | 0.146 | -0.207 | -0.306 | -0.715 | -0.208 | -0.218 |
| 670.5 | A | 0.381 | 0.152 | -0.341 | 0.483 | 0.162 | 0.296 |
| 672.9 | A | -0.128 | 0.613 | 0.842 | 0.515 | 0.247 | 0.197 |
| 685.7 | A | 0.892 | 0.723 | 0.725 | 0.117 | 0.092 | 0.242 |
| 693.7 | A | 0.509 | -0.337 | -0.768 | 0.440 | 0.088 | -0.017 |
| 699.2 | A | 1.019 | 0.152 | -0.431 | 0.329 | 0.043 | -0.235 |
| 706.6 | A | 0.824 | -0.263 | 0.367 | 0.237 | 0.025 | 0.268 |
| 714.2 | A | 0.600 | 0.886 | 1.111 | -0.298 | -0.223 | 0.429 |
| 723.3 | A | 0.275 | 0.253 | 0.456 | 0.048 | -0.250 | 0.029 |
| 727.8 | A | 0.923 | 1.032 | 1.075 | -0.045 | 0.046 | -0.022 |
| 737.0 | A | 1.034 | 1.160 | 1.365 | -0.239 | 0.201 | 0.129 |
| 739.1 | A | -1.146 | -1.612 | -1.850 | 0.190 | 0.178 | 0.249 |
| 772.5 | A | -0.146 | 0.422 | 0.143 | 0.314 | 0.014 | 0.238 |
| 786.3 | A | 0.715 | 0.643 | 0.671 | -0.053 | -0.066 | -0.060 |
| 793.4 | A | 0.132 | -0.195 | 0.027 | 0.260 | 0.087 | 0.001 |
| 975.3 | A | -0.139 | -0.102 | 0.328 | -0.121 | -0.116 | 0.281 |
| 1013.6 | A | -0.003 | -0.036 | -0.096 | 0.031 | -0.209 | -0.196 |
| 1034.2 | A | 0.095 | 0.134 | -0.159 | 0.026 | -0.145 | 0.204 |

## The lines of a powder

A powder sees only a tensor's mean a and its anisotropy γ, summed in squares over any partners. The activity, here for each primitive cell, is 45a² + 7γ², and the depolarisation ratio is 3γ²/(45a² + 4γ²), which is 0.75 unless the mode keeps the whole symmetry. For the strongest line, at 737 cm⁻¹ (A), a² = 1.4076 and γ² = 0.4259 Å⁴/amu, so 45a² + 7γ² = 66.32. A line's area is the activity times (ν₀ − ν)⁴ (n + 1)/ν, where ν₀ is the laser's 18,797 cm⁻¹ and n is the mode's occupation, here 0.030 at 300 K. These modes include polar ones. Light that is sent straight back makes a wave along its own path, whose field mixes those modes and moves some of their scattering to other frequencies. So the waves were found for 300 directions, and each one's scattering was shared among the modes that it is made of, with a weight of 1/(1 + (Δ/15 cm⁻¹)⁴) for its distance Δ from each. That usually lowers a polar line's activity, and mixing can raise it. The depolarisation ratios are those of the plain tensors. For this line the activity that is seen becomes 77.18. As the share of the light that is sent straight back, this line's is 12.5 × 10⁻⁹ per cm and steradian.

| cm⁻¹ | Symmetry | a² | γ² | Activity (Å⁴/amu) | Activity seen | Depolarisation | Area (strongest = 100) | Kinetic energy and motion |
| --- | --- | --- | --- | --- | --- | --- | --- | --- |
| 32.4 | A | 0 | 0.0323 | 0.226 | 0.223 | 0.75 | 51.7 | F 69%, Se 17% |
| 38.5 | A | 0 | 0.0361 | 0.252 | 0.248 | 0.75 | 41.3 | F 75%, Se 19% |
| 42.6 | A | 0.0002 | 0.0589 | 0.421 | 0.418 | 0.72 | 57.1 | F 71%, Se 21% |
| 47.2 | A | 0.0019 | 0.0509 | 0.441 | 0.443 | 0.53 | 49.8 | F 61%, Se 30% |
| 55.1 | A | 0.0010 | 0.0592 | 0.459 | 0.476 | 0.63 | 40.0 | F 67%, Se 24% |
| 58.4 | A | 0 | 0.0601 | 0.422 | 0.416 | 0.75 | 31.3 | F 70% |
| 61.7 | A | 0.0020 | 0.0422 | 0.384 | 0.383 | 0.49 | 26.1 | F 85% |
| 63.9 | A | 0.0002 | 0.0293 | 0.216 | 0.218 | 0.69 | 13.9 | F 76%, Se 16% |
| 67.4 | A | 0 | 0.0448 | 0.314 | 0.298 | 0.75 | 17.2 | F 81% |
| 75.0 | A | 0.0003 | 0.0269 | 0.201 | 0.200 | 0.67 | 9.4 | F 71%, Se 21% |
| 77.7 | A | 0.0067 | 0.0713 | 0.799 | 0.773 | 0.37 | 34.2 | F 80%, Se 16% |
| 79.5 | A | 0.0023 | 0.0292 | 0.307 | 0.327 | 0.40 | 13.9 | F 58%, Se 39% |
| 81.9 | A | 0 | 0.0179 | 0.126 | 0.130 | 0.75 | 5.2 | F 77% |
| 89.8 | A | 0.0009 | 0.0390 | 0.315 | 0.318 | 0.59 | 10.8 | F 67%, Se 22% |
| 101.4 | A | 0.0004 | 0.0229 | 0.178 | 0.198 | 0.62 | 5.4 | F 84% |
| 103.5 | A | 0 | 0.0863 | 0.604 | 0.578 | 0.75 | 15.2 | F 82% |
| 104.9 | A | 0.0021 | 0.165 | 1.25 | 1.27 | 0.66 | 32.5 | F 74%, Se 16% |
| 108.0 | A | 0 | 0.0545 | 0.382 | 0.377 | 0.75 | 9.2 | F 82% |
| 112.7 | A | 0.0046 | 0.0199 | 0.345 | 0.305 | 0.21 | 6.9 | F 87% |
| 117.9 | A | 0.0011 | 0.0472 | 0.381 | 0.364 | 0.59 | 7.6 | F 74% |
| 118.3 | A | 0.0116 | 0.0159 | 0.634 | 0.636 | 0.08 | 13.2 | F 79% |
| 124.6 | A | 0.0091 | 0.0293 | 0.615 | 0.624 | 0.17 | 11.8 | F 75% |
| 128.3 | A | 0.0033 | 0.0854 | 0.744 | 0.728 | 0.52 | 13.1 | F 82% |
| 130.7 | A | 0.0191 | 0.167 | 2.03 | 2.04 | 0.33 | 35.4 | F 70%, Y 16% |
| 135.1 | A | 0.0036 | 0.0547 | 0.545 | 0.520 | 0.43 | 8.5 | F 86% |
| 138.4 | A | 0.0010 | 0.0424 | 0.342 | 0.346 | 0.59 | 5.4 | F 72% |
| 141.2 | A | 0.0077 | 0.0229 | 0.507 | 0.512 | 0.16 | 7.8 | F 74% |
| 145.8 | A | 0.0001 | 0.0641 | 0.452 | 0.530 | 0.74 | 7.6 | F 88% |
| 149.7 | A | 0.0050 | 0.0426 | 0.523 | 0.453 | 0.32 | 6.2 | F 88% |
| 157.2 | A | 0 | 0.0625 | 0.438 | 0.451 | 0.75 | 5.7 | F 75% |
| 162.0 | A | 0.0002 | 0.0470 | 0.339 | 0.308 | 0.71 | 3.7 | F 84% |
| 167.1 | A | 0.0003 | 0.0882 | 0.631 | 0.650 | 0.72 | 7.4 | F 82% |
| 169.6 | A | 0.0026 | 0.0511 | 0.473 | 0.473 | 0.48 | 5.3 | F 63%, Y 29% |
| 175.9 | A | 0.0002 | 0.0589 | 0.419 | 0.442 | 0.73 | 4.6 | F 57%, Y 31% |
| 179.3 | A | 0.0006 | 0.0390 | 0.302 | 0.253 | 0.63 | 2.6 | F 74% |
| 193.6 | A | 0.0075 | 0.0881 | 0.953 | 0.974 | 0.38 | 8.7 | F 82% |
| 199.0 | A | 0.0012 | 0.102 | 0.767 | 0.704 | 0.66 | 6.0 | F 64%, Y 30% |
| 203.5 | A | 0.0045 | 0.0554 | 0.588 | 0.588 | 0.39 | 4.8 | F 73%, Y 20% |
| 208.7 | A | 0.0047 | 0.0259 | 0.392 | 0.433 | 0.25 | 3.4 | F 75%, Y 18% |
| 214.3 | A | 0.0002 | 0.0274 | 0.200 | 0.230 | 0.70 | 1.7 | F 89% |
| 221.0 | A | 0.0050 | 0.201 | 1.63 | 1.40 | 0.59 | 10.1 | F 68%, Y 21% |
| 226.5 | A | 0.0035 | 0.100 | 0.857 | 1.08 | 0.54 | 7.4 | F 52%, Y 44% |
| 237.5 | A | 0.0039 | 0.0740 | 0.692 | 0.735 | 0.47 | 4.7 | F 59%, Y 33% |
| 241.2 | A | 0.0311 | 0.0410 | 1.69 | 1.45 | 0.08 | 9.0 | F 74%, Y 16% |
| 253.6 | A | 0.0091 | 0.130 | 1.32 | 1.10 | 0.42 | 6.3 | F 87% |
| 261.5 | A | 0.0145 | 0.0757 | 1.18 | 1.15 | 0.24 | 6.3 | F 96% |
| 263.3 | A | 0.0014 | 0.0917 | 0.704 | 0.942 | 0.64 | 5.1 | F 94% |
| 269.2 | A | 0.0082 | 0.0634 | 0.814 | 0.732 | 0.31 | 3.9 | F 95% |
| 270.0 | A | 0.0005 | 0.0474 | 0.354 | 0.448 | 0.67 | 2.3 | F 97% |
| 274.4 | A | 0.0098 | 0.0997 | 1.14 | 0.919 | 0.36 | 4.7 | F 93% |
| 280.8 | A | 0.0003 | 0.134 | 0.949 | 0.568 | 0.73 | 2.8 | F 92% |
| 285.9 | A | 0.0002 | 0.0140 | 0.108 | 0.147 | 0.63 | 0.7 | F 93% |
| 292.7 | A | 0 | 0.0888 | 0.624 | 0.642 | 0.75 | 3.0 | F 89% |
| 297.7 | A | 0.0007 | 0.0207 | 0.175 | 0.119 | 0.55 | 0.5 | F 96% |
| 302.1 | A | 0.0297 | 0.0268 | 1.52 | 1.51 | 0.06 | 6.7 | F 96% |
| 306.0 | A | 0.0008 | 0.345 | 2.45 | 2.21 | 0.73 | 9.6 | F 83% |
| 318.8 | A | 0.0025 | 0.371 | 2.71 | 2.57 | 0.70 | 10.5 | F 94% |
| 324.8 | A | 0.0075 | 0.232 | 1.96 | 2.14 | 0.55 | 8.5 | F 88% |
| 328.1 | A | 0.0001 | 0.260 | 1.82 | 1.95 | 0.75 | 7.6 | F 96% |
| 329.9 | A | 0.0275 | 0.159 | 2.35 | 2.50 | 0.26 | 9.7 | F 87% |
| 335.9 | A | 0.292 | 0.393 | 15.9 | 12.4 | 0.08 | 46.8 | F 79% |
| 337.4 | A | 0.0057 | 0.0462 | 0.582 | 2.85 | 0.31 | 10.7 | F 87% |
| 343.2 | A | 0.0234 | 0.457 | 4.25 | 3.45 | 0.48 | 12.6 | F 85% |
| 356.5 | A | 0.0470 | 0.268 | 3.99 | 4.08 | 0.25 | 14.1 | F 82% |
| 363.0 | A | 0.0098 | 0.461 | 3.67 | 3.06 | 0.61 | 10.3 | F 87% |
| 367.6 | A | 0.0024 | 0.0896 | 0.734 | 1.46 | 0.58 | 4.8 | F 82%, Si 16% |
| 370.5 | A | 0.0001 | 0.271 | 1.90 | 2.56 | 0.75 | 8.4 | F 89% |
| 375.8 | A | 0.0130 | 0.433 | 3.62 | 3.83 | 0.56 | 12.2 | F 82% |
| 381.0 | A | 0.0020 | 0.293 | 2.14 | 2.43 | 0.70 | 7.6 | F 87% |
| 383.6 | A | 0.113 | 0.0578 | 5.47 | 3.53 | 0.03 | 11.0 | F 88% |
| 385.4 | A | 0.0307 | 0.366 | 3.94 | 2.65 | 0.39 | 8.2 | F 90% |
| 387.8 | A | 0.0006 | 0.0198 | 0.164 | 0.918 | 0.57 | 2.8 | F 99% |
| 390.4 | A | 0.0419 | 0.502 | 5.40 | 4.66 | 0.39 | 14.1 | F 94% |
| 393.2 | A | 0.0640 | 0.273 | 4.79 | 5.13 | 0.21 | 15.4 | F 86% |
| 401.0 | A | 0.0015 | 0.203 | 1.48 | 1.62 | 0.69 | 4.7 | F 96% |
| 405.9 | A | 0.0177 | 0.104 | 1.52 | 1.37 | 0.26 | 3.9 | F 96% |
| 412.2 | A | 0.0017 | 0.116 | 0.889 | 0.995 | 0.64 | 2.8 | F 97% |
| 426.3 | A | 0.0064 | 0.187 | 1.60 | 1.63 | 0.54 | 4.4 | F 98% |
| 433.4 | A | 0.0116 | 0.0807 | 1.09 | 1.22 | 0.29 | 3.2 | F 98% |
| 449.0 | A | 0.0003 | 0.215 | 1.52 | 1.42 | 0.74 | 3.5 | F 94% |
| 470.0 | A | 0.0002 | 0.132 | 0.935 | 0.841 | 0.74 | 2.0 | F 84%, Si 16% |
| 472.5 | A | 0.0002 | 0.0824 | 0.586 | 0.681 | 0.73 | 1.6 | F 86% |
| 485.4 | A | 0.0029 | 0.162 | 1.26 | 1.29 | 0.63 | 2.9 | F 86% |
| 490.6 | A | 0.0036 | 0.0334 | 0.396 | 0.409 | 0.34 | 0.9 | F 83%, Si 16% |
| 498.4 | A | 0.0024 | 0.0492 | 0.453 | 0.412 | 0.48 | 0.9 | F 73%, Si 24% |
| 505.8 | A | 0.0012 | 0.405 | 2.89 | 2.97 | 0.73 | 6.3 | F 97%; stretches Si–F |
| 507.1 | A | 0.0028 | 0.118 | 0.952 | 0.877 | 0.59 | 1.8 | F 84% |
| 514.6 | A | 0.0020 | 0.564 | 4.04 | 3.93 | 0.72 | 8.1 | F 88% |
| 528.4 | A | 0.0324 | 0.0546 | 1.84 | 1.87 | 0.10 | 3.7 | F 88% |
| 558.0 | A | 0.0258 | 0.194 | 2.52 | 2.45 | 0.30 | 4.5 | F 97% |
| 614.6 | A | 0.0202 | 3.33 | 24.2 | 25.0 | 0.70 | 40.9 | F 82%, Se 18% |
| 629.0 | A | 0.0057 | 1.34 | 9.64 | 9.54 | 0.72 | 15.1 | F 81%, Se 18% |
| 655.3 | A | 0.0530 | 2.94 | 22.9 | 23.2 | 0.62 | 35.0 | F 81%, Se 18% |
| 663.6 | A | 0.0149 | 1.98 | 14.5 | 17.3 | 0.69 | 25.6 | F 76%, Si 16%; stretches Si–F |
| 670.5 | A | 0.0041 | 1.45 | 10.3 | 13.7 | 0.73 | 20.0 | F 82% |
| 672.9 | A | 0.196 | 1.87 | 21.9 | 16.2 | 0.34 | 23.6 | F 74% |
| 685.7 | A | 0.608 | 0.271 | 29.3 | 23.3 | 0.03 | 33.0 | F 89%; stretches Si–F |
| 693.7 | A | 0.0394 | 1.87 | 14.9 | 14.2 | 0.61 | 19.8 | F 74%, Si 19%; stretches Si–F |
| 699.2 | A | 0.0608 | 2.09 | 17.4 | 14.3 | 0.57 | 19.8 | F 71%, Si 19%; stretches Si–F |
| 706.6 | A | 0.0955 | 1.28 | 13.3 | 11.2 | 0.41 | 15.4 | F 60%, Si 36%; stretches Si–F |
| 714.2 | A | 0.749 | 1.17 | 41.9 | 36.5 | 0.09 | 49.2 | F 74%, Se 17% |
| 723.3 | A | 0.108 | 0.234 | 6.48 | 24.3 | 0.12 | 32.3 | Si 53%, F 45%; stretches Si–F |
| 727.8 | A | 1.02 | 0.0322 | 46.1 | 45.2 | 0.00 | 59.5 | F 73%, Se 16% |
| 737.0 | A | 1.41 | 0.426 | 66.3 | 77.2 | 0.02 | 100.0 | F 64%, Si 25%; stretches Si–F |
| 739.1 | A | 2.36 | 0.774 | 112 | 61.4 | 0.02 | 79.3 | F 63%, Si 27%; stretches Si–F |
| 772.5 | A | 0.0195 | 0.709 | 5.84 | 7.72 | 0.57 | 9.4 | Si 53%, F 44%; stretches Si–F |
| 786.3 | A | 0.457 | 0.0362 | 20.8 | 19.1 | 0.01 | 22.8 | F 99%; stretches Si–F |
| 793.4 | A | 0.0001 | 0.309 | 2.17 | 2.82 | 0.75 | 3.3 | Si 53%, F 44%; stretches Si–F |
| 975.3 | A | 0.0008 | 0.523 | 3.70 | 3.51 | 0.74 | 3.2 | F 50%, Si 49%; stretches Si–F |
| 1013.6 | A | 0.0020 | 0.256 | 1.88 | 1.86 | 0.69 | 1.6 | Si 50%, F 50%; stretches Si–F |
| 1034.2 | A | 0.0006 | 0.265 | 1.88 | 1.81 | 0.73 | 1.5 | Si 50%, F 50%; stretches Si–F |

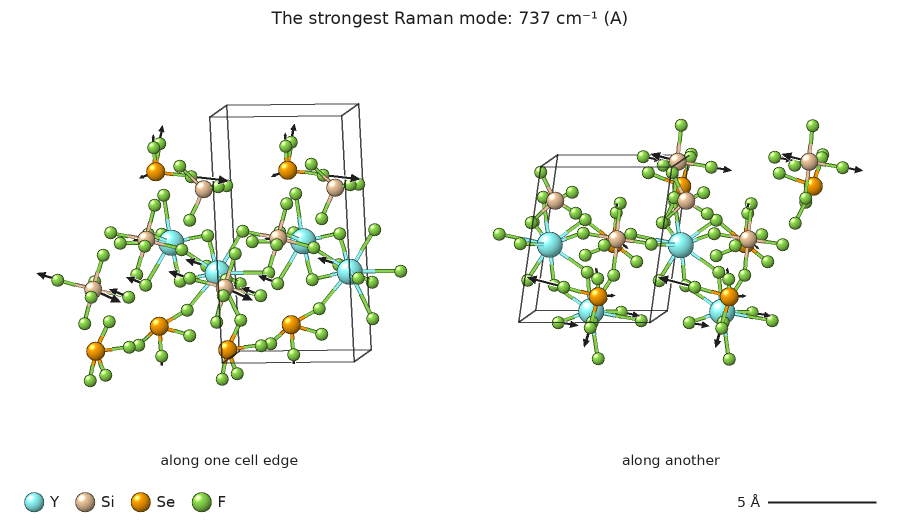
The strongest Raman mode of polymorph F2 of Y2Si3Se3F30, at 737 cm⁻¹ (A). Its kinetic energy and motion: F 64%, Si 25%; stretches Si–F. The arrows give the atoms' displacements, much enlarged and seen along two edges of the cell. Those under 15% of the largest are left out.

With each line a Lorentzian of 6 cm⁻¹, an assumed width, the spectrum's peaks are as follows, in % of the tallest.

| cm⁻¹ | Height |
| --- | --- |
| 33 | 41.0 |
| 43 | 56.9 |
| 46 | 50.6 |
| 56 | 45.0 |
| 58 | 44.9 |
| 78 | 35.1 |
| 90 | 12.2 |
| 105 | 34.2 |
| 118 | 19.3 |
| 130 | 32.0 |
| 145 | 10.6 |
| 157 | 6.8 |
| 162 | 6.3 |
| 168 | 8.7 |
| 176 | 5.6 |
| 194 | 7.3 |
| 199 | 6.7 |
| 203 | 5.9 |
| 208 | 4.5 |
| 221 | 8.2 |
| 226 | 7.0 |
| 241 | 7.7 |
| 254 | 5.6 |
| 262 | 8.1 |
| 270 | 6.3 |
| 274 | 5.3 |
| 280 | 3.5 |
| 293 | 3.6 |
| 306 | 8.8 |
| 319 | 10.1 |
| 336 | 37.1 |
| 357 | 11.9 |
| 363 | 11.0 |
| 370 | 11.4 |
| 376 | 13.1 |
| 384 | 17.6 |
| 391 | 18.5 |
| 400 | 6.5 |
| 412 | 3.4 |
| 426 | 3.6 |
| 433 | 2.9 |
| 449 | 2.6 |
| 471 | 2.2 |
| 486 | 2.4 |
| 506 | 5.6 |
| 514 | 5.7 |
| 528 | 2.8 |
| 558 | 3.1 |
| 615 | 25.2 |
| 629 | 10.9 |
| 656 | 24.4 |
| 664 | 22.1 |
| 672 | 26.8 |
| 686 | 24.6 |
| 694 | 19.8 |
| 699 | 19.8 |
| 707 | 18.6 |
| 714 | 37.1 |
| 728 | 52.3 |
| 738 | 100.0 |
| 772 | 7.5 |
| 786 | 14.8 |
| 975 | 2.0 |
| 1014 | 1.0 |
| 1034 | 1.0 |

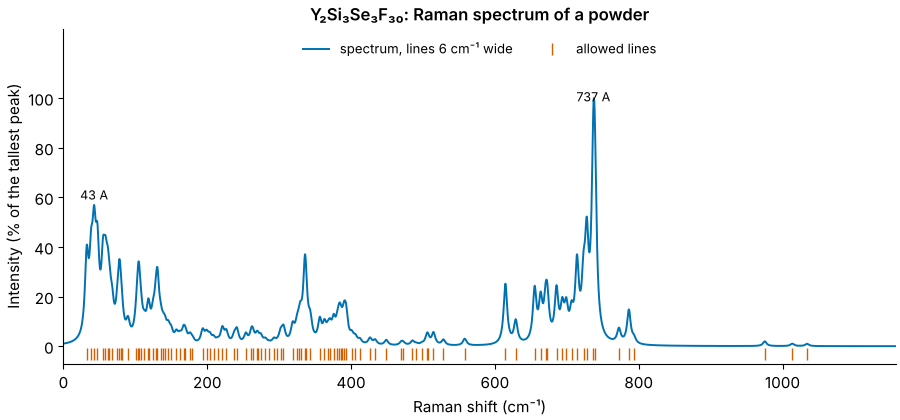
The Stokes Raman spectrum of a powder of polymorph F2 of Y2Si3Se3F30, for a laser at 532 nm and 300 K, with resonance left out, with an assumed width of 6 cm⁻¹. The ticks mark every real line that symmetry allows.

## Error bars

The program's bound of 0.781 Å² is 9% of the largest slope, 8.51 Å². An area goes as a slope's square, so the strongest lines' areas are within about 19%, and weak lines' less well.

The error bars are numerical, and rounded up. They leave out the functional's own error, which is usually the larger, and all effects of temperature.

```
Our DFT code, r²SCAN, the Raman tensors by third-order perturbation theory: 38 atoms (P1 at rest), 3×2×2 k-points, 500 eV, 134 s on one NVIDIA GB200 GPU
```

## Limits

The polarisability is the static one. Widths are assumed, and overtones and longitudinal lines are left out.
